# Local structure and the atoms' vibrations: Mg3Ga2B4O12, polymorph F2

The nominal charges in Mg3Ga2B4O12 are Mg +2, Ga +3, B +3 and O -2.

The phonons here are calculated in the learned interatomic potential that was used for the structure search.

Total scattering and X-ray absorption fine structure see distances between atoms, blurred by vibration. Neighbours tend to move together, so the blur is less than their separate motions would give. For two atoms joined by the unit vector d, the mean square relative displacement is σ² = d·U₁·d + d·U₂·d − 2⟨(d·u₁)(d·u₂)⟩, where U is an atom's own mean square displacement and the last term is summed over all the phonons with their phases.

Polymorph F2's values are those of ordering F2-1 (P1, 63 atoms) alone. It stands for 100% of the weight at 300 K, which is its own and that of any other orderings that weren't calculated and are assigned to it. It is periodic, so disorder among the sites isn't included.

## Polymorph F2

The phonons are the learned potential's, from a supercell of 3717 atoms and a mesh of 8×8×4 wave vectors. Distances are those of its static structure, with no thermal expansion.

### Near contacts

Each row is a set of contacts that symmetry makes equal, in the first shell of its two elements. Two elements are listed if their shortest distance is within 1.25 times the larger of their nearest-neighbour distances. A shell ends at the widest gap in their distances that begins within 1.35 times the shortest. σ² is in Å². The last column is the share of the two atoms' separate motion at 300 K that their moving together removes.

| Pair | Length (Å) | In the primitive cell | σ² at 20 K | σ² at 100 K | σ² at 200 K | σ² at 300 K | σ² at 450 K | σ² at 600 K | Correlation |
| --- | --- | --- | --- | --- | --- | --- | --- | --- | --- |
| B–O | 1.357 | 1 | 0.0020 | 0.0020 | 0.0021 | 0.0021 | 0.0022 | 0.0023 | 69% |
| B–O | 1.358 | 1 | 0.0021 | 0.0021 | 0.0021 | 0.0021 | 0.0022 | 0.0023 | 69% |
| B–O | 1.361 | 1 | 0.0021 | 0.0021 | 0.0021 | 0.0021 | 0.0022 | 0.0023 | 69% |
| B–O | 1.361 | 1 | 0.0021 | 0.0021 | 0.0021 | 0.0021 | 0.0022 | 0.0024 | 69% |
| B–O | 1.363 | 1 | 0.0021 | 0.0021 | 0.0021 | 0.0021 | 0.0022 | 0.0023 | 69% |
| B–O | 1.364 | 1 | 0.0021 | 0.0021 | 0.0021 | 0.0021 | 0.0022 | 0.0024 | 69% |
| B–O | 1.364 | 1 | 0.0021 | 0.0021 | 0.0021 | 0.0021 | 0.0022 | 0.0024 | 68% |
| B–O | 1.365 | 1 | 0.0021 | 0.0021 | 0.0021 | 0.0021 | 0.0022 | 0.0024 | 69% |
| B–O | 1.366 | 1 | 0.0021 | 0.0021 | 0.0021 | 0.0021 | 0.0022 | 0.0024 | 67% |
| B–O | 1.367 | 1 | 0.0021 | 0.0021 | 0.0021 | 0.0022 | 0.0022 | 0.0024 | 67% |
| B–O | 1.368 | 1 | 0.0021 | 0.0021 | 0.0021 | 0.0021 | 0.0022 | 0.0024 | 69% |
| B–O | 1.369 | 1 | 0.0021 | 0.0021 | 0.0021 | 0.0021 | 0.0022 | 0.0024 | 68% |
| B–O | 1.370 | 1 | 0.0021 | 0.0021 | 0.0021 | 0.0022 | 0.0023 | 0.0024 | 67% |
| B–O | 1.371 | 1 | 0.0021 | 0.0021 | 0.0021 | 0.0022 | 0.0023 | 0.0024 | 67% |
| B–O | 1.371 | 1 | 0.0021 | 0.0021 | 0.0021 | 0.0022 | 0.0023 | 0.0024 | 67% |
| B–O | 1.372 | 1 | 0.0021 | 0.0021 | 0.0021 | 0.0022 | 0.0023 | 0.0024 | 67% |
| B–O | 1.374 | 1 | 0.0021 | 0.0021 | 0.0022 | 0.0022 | 0.0023 | 0.0025 | 67% |
| B–O | 1.375 | 1 | 0.0022 | 0.0022 | 0.0022 | 0.0022 | 0.0023 | 0.0025 | 67% |
| B–O | 1.386 | 1 | 0.0022 | 0.0022 | 0.0022 | 0.0023 | 0.0024 | 0.0026 | 67% |
| B–O | 1.386 | 1 | 0.0022 | 0.0022 | 0.0022 | 0.0022 | 0.0024 | 0.0026 | 66% |
| B–O | 1.389 | 1 | 0.0022 | 0.0022 | 0.0022 | 0.0023 | 0.0024 | 0.0026 | 66% |
| B–O | 1.389 | 1 | 0.0022 | 0.0022 | 0.0022 | 0.0023 | 0.0024 | 0.0026 | 66% |
| B–O | 1.390 | 1 | 0.0022 | 0.0022 | 0.0022 | 0.0023 | 0.0024 | 0.0026 | 66% |
| B–O | 1.393 | 1 | 0.0023 | 0.0023 | 0.0023 | 0.0023 | 0.0024 | 0.0027 | 65% |
| B–O | 1.393 | 1 | 0.0023 | 0.0023 | 0.0023 | 0.0023 | 0.0025 | 0.0027 | 64% |
| B–O | 1.395 | 1 | 0.0023 | 0.0023 | 0.0023 | 0.0023 | 0.0025 | 0.0027 | 64% |
| B–O | 1.395 | 1 | 0.0022 | 0.0022 | 0.0023 | 0.0023 | 0.0024 | 0.0026 | 66% |
| B–O | 1.396 | 1 | 0.0023 | 0.0023 | 0.0023 | 0.0024 | 0.0025 | 0.0027 | 64% |
| B–O | 1.398 | 1 | 0.0023 | 0.0023 | 0.0023 | 0.0024 | 0.0025 | 0.0027 | 64% |
| B–O | 1.398 | 1 | 0.0023 | 0.0023 | 0.0023 | 0.0024 | 0.0025 | 0.0027 | 64% |
| B–O | 1.399 | 1 | 0.0023 | 0.0023 | 0.0023 | 0.0023 | 0.0025 | 0.0027 | 65% |
| B–O | 1.399 | 1 | 0.0023 | 0.0023 | 0.0023 | 0.0023 | 0.0025 | 0.0027 | 65% |
| B–O | 1.400 | 1 | 0.0023 | 0.0023 | 0.0023 | 0.0024 | 0.0025 | 0.0028 | 63% |
| B–O | 1.401 | 1 | 0.0023 | 0.0023 | 0.0023 | 0.0024 | 0.0025 | 0.0027 | 64% |
| B–O | 1.402 | 1 | 0.0023 | 0.0023 | 0.0023 | 0.0024 | 0.0025 | 0.0028 | 63% |
| B–O | 1.405 | 1 | 0.0023 | 0.0023 | 0.0024 | 0.0024 | 0.0026 | 0.0028 | 64% |
| Mg–O | 1.970 | 1 | 0.0033 | 0.0033 | 0.0035 | 0.0040 | 0.0051 | 0.0063 | 53% |
| Mg–O | 1.971 | 1 | 0.0033 | 0.0033 | 0.0035 | 0.0040 | 0.0051 | 0.0062 | 53% |
| Mg–O | 1.980 | 1 | 0.0033 | 0.0034 | 0.0036 | 0.0042 | 0.0053 | 0.0066 | 52% |
| Mg–O | 1.980 | 1 | 0.0033 | 0.0034 | 0.0036 | 0.0042 | 0.0053 | 0.0065 | 52% |
| Mg–O | 1.986 | 1 | 0.0033 | 0.0034 | 0.0036 | 0.0042 | 0.0053 | 0.0065 | 50% |
| Mg–O | 1.987 | 1 | 0.0034 | 0.0034 | 0.0037 | 0.0042 | 0.0053 | 0.0066 | 50% |
| Mg–O | 2.000 | 1 | 0.0035 | 0.0035 | 0.0038 | 0.0044 | 0.0056 | 0.0070 | 49% |
| Mg–O | 2.003 | 1 | 0.0034 | 0.0035 | 0.0038 | 0.0044 | 0.0056 | 0.0069 | 47% |
| Mg–O | 2.004 | 1 | 0.0035 | 0.0035 | 0.0038 | 0.0044 | 0.0056 | 0.0070 | 47% |
| Mg–O | 2.006 | 1 | 0.0035 | 0.0035 | 0.0039 | 0.0045 | 0.0058 | 0.0072 | 47% |
| Mg–O | 2.008 | 1 | 0.0035 | 0.0036 | 0.0039 | 0.0046 | 0.0059 | 0.0074 | 48% |
| Mg–O | 2.015 | 1 | 0.0036 | 0.0036 | 0.0039 | 0.0046 | 0.0059 | 0.0074 | 46% |
| Mg–O | 2.015 | 1 | 0.0035 | 0.0035 | 0.0039 | 0.0045 | 0.0058 | 0.0072 | 45% |
| Mg–O | 2.019 | 1 | 0.0036 | 0.0036 | 0.0039 | 0.0046 | 0.0059 | 0.0074 | 46% |
| Mg–O | 2.022 | 1 | 0.0035 | 0.0036 | 0.0039 | 0.0046 | 0.0059 | 0.0074 | 44% |
| Mg–O | 2.022 | 1 | 0.0036 | 0.0036 | 0.0040 | 0.0046 | 0.0060 | 0.0075 | 45% |
| Mg–O | 2.023 | 1 | 0.0036 | 0.0037 | 0.0040 | 0.0047 | 0.0061 | 0.0076 | 44% |
| Mg–O | 2.026 | 1 | 0.0036 | 0.0036 | 0.0040 | 0.0047 | 0.0061 | 0.0076 | 44% |
| Mg–O | 2.027 | 1 | 0.0036 | 0.0036 | 0.0040 | 0.0047 | 0.0060 | 0.0075 | 44% |
| Mg–O | 2.028 | 1 | 0.0036 | 0.0037 | 0.0041 | 0.0048 | 0.0062 | 0.0078 | 43% |
| Mg–O | 2.030 | 1 | 0.0036 | 0.0037 | 0.0040 | 0.0048 | 0.0061 | 0.0077 | 42% |
| Mg–O | 2.030 | 1 | 0.0036 | 0.0037 | 0.0040 | 0.0047 | 0.0061 | 0.0077 | 43% |
| Mg–O | 2.033 | 1 | 0.0037 | 0.0037 | 0.0041 | 0.0048 | 0.0062 | 0.0078 | 42% |
| Mg–O | 2.037 | 1 | 0.0037 | 0.0037 | 0.0041 | 0.0049 | 0.0063 | 0.0080 | 43% |
| Mg–O | 2.039 | 1 | 0.0037 | 0.0037 | 0.0042 | 0.0049 | 0.0064 | 0.0080 | 42% |
| Mg–O | 2.043 | 1 | 0.0037 | 0.0038 | 0.0042 | 0.0050 | 0.0064 | 0.0081 | 40% |
| Mg–O | 2.047 | 1 | 0.0038 | 0.0038 | 0.0043 | 0.0051 | 0.0066 | 0.0083 | 41% |
| Mg–O | 2.113 | 1 | 0.0044 | 0.0046 | 0.0054 | 0.0067 | 0.0090 | 0.0115 | 30% |
| Mg–O | 2.117 | 1 | 0.0042 | 0.0044 | 0.0051 | 0.0062 | 0.0083 | 0.0106 | 29% |
| Mg–O | 2.120 | 1 | 0.0045 | 0.0046 | 0.0055 | 0.0069 | 0.0093 | 0.0119 | 29% |
| Mg–O | 2.121 | 1 | 0.0043 | 0.0044 | 0.0052 | 0.0064 | 0.0085 | 0.0108 | 28% |
| Mg–O | 2.123 | 1 | 0.0045 | 0.0047 | 0.0055 | 0.0069 | 0.0093 | 0.0119 | 28% |
| Mg–O | 2.124 | 1 | 0.0043 | 0.0044 | 0.0052 | 0.0064 | 0.0086 | 0.0110 | 28% |
| Mg–O | 2.126 | 1 | 0.0043 | 0.0044 | 0.0052 | 0.0064 | 0.0086 | 0.0110 | 27% |
| Mg–O | 2.126 | 1 | 0.0045 | 0.0047 | 0.0056 | 0.0070 | 0.0095 | 0.0121 | 27% |
| Mg–O | 2.127 | 1 | 0.0046 | 0.0047 | 0.0057 | 0.0071 | 0.0096 | 0.0123 | 27% |
| Mg–O | 2.128 | 1 | 0.0044 | 0.0045 | 0.0053 | 0.0066 | 0.0088 | 0.0112 | 27% |
| Mg–O | 2.129 | 1 | 0.0044 | 0.0045 | 0.0053 | 0.0066 | 0.0089 | 0.0113 | 28% |
| Mg–O | 2.133 | 1 | 0.0044 | 0.0046 | 0.0054 | 0.0067 | 0.0090 | 0.0115 | 27% |
| Mg–O | 2.136 | 1 | 0.0044 | 0.0046 | 0.0054 | 0.0068 | 0.0091 | 0.0116 | 26% |
| Mg–O | 2.136 | 1 | 0.0045 | 0.0046 | 0.0055 | 0.0068 | 0.0092 | 0.0117 | 26% |
| Mg–O | 2.136 | 1 | 0.0047 | 0.0048 | 0.0058 | 0.0073 | 0.0099 | 0.0127 | 26% |
| Mg–O | 2.139 | 1 | 0.0046 | 0.0047 | 0.0057 | 0.0072 | 0.0097 | 0.0124 | 26% |
| Mg–O | 2.152 | 1 | 0.0047 | 0.0049 | 0.0059 | 0.0075 | 0.0102 | 0.0131 | 24% |
| Mg–O | 2.160 | 1 | 0.0048 | 0.0050 | 0.0061 | 0.0077 | 0.0106 | 0.0136 | 23% |
| Mg–O | 2.162 | 1 | 0.0049 | 0.0050 | 0.0062 | 0.0078 | 0.0107 | 0.0137 | 23% |
| Mg–O | 2.166 | 1 | 0.0049 | 0.0051 | 0.0063 | 0.0080 | 0.0110 | 0.0142 | 21% |
| Mg–O | 2.171 | 1 | 0.0050 | 0.0052 | 0.0064 | 0.0081 | 0.0111 | 0.0143 | 20% |
| Mg–O | 2.179 | 1 | 0.0049 | 0.0052 | 0.0064 | 0.0081 | 0.0111 | 0.0143 | 21% |
| Mg–O | 2.188 | 1 | 0.0050 | 0.0052 | 0.0065 | 0.0083 | 0.0114 | 0.0147 | 19% |
| Mg–O | 2.190 | 1 | 0.0050 | 0.0053 | 0.0065 | 0.0084 | 0.0115 | 0.0148 | 19% |
| Mg–O | 2.197 | 1 | 0.0051 | 0.0054 | 0.0067 | 0.0087 | 0.0120 | 0.0154 | 17% |
| Mg–O | 2.203 | 1 | 0.0051 | 0.0054 | 0.0068 | 0.0087 | 0.0120 | 0.0154 | 17% |
| Mg–O | 2.207 | 1 | 0.0052 | 0.0055 | 0.0069 | 0.0089 | 0.0123 | 0.0159 | 16% |
| Ga–O | 1.925 | 1 | 0.0025 | 0.0025 | 0.0028 | 0.0032 | 0.0041 | 0.0051 | 56% |
| Ga–O | 1.929 | 1 | 0.0025 | 0.0025 | 0.0028 | 0.0033 | 0.0042 | 0.0053 | 56% |
| Ga–O | 1.934 | 1 | 0.0025 | 0.0025 | 0.0028 | 0.0033 | 0.0043 | 0.0053 | 52% |
| Ga–O | 1.937 | 1 | 0.0025 | 0.0026 | 0.0029 | 0.0034 | 0.0044 | 0.0054 | 52% |
| Ga–O | 1.941 | 1 | 0.0025 | 0.0026 | 0.0029 | 0.0035 | 0.0045 | 0.0056 | 51% |
| Ga–O | 1.942 | 1 | 0.0026 | 0.0026 | 0.0029 | 0.0034 | 0.0044 | 0.0055 | 53% |
| Ga–O | 1.942 | 1 | 0.0026 | 0.0026 | 0.0029 | 0.0035 | 0.0045 | 0.0056 | 52% |
| Ga–O | 1.946 | 1 | 0.0026 | 0.0027 | 0.0030 | 0.0036 | 0.0046 | 0.0058 | 51% |
| Ga–O | 1.947 | 1 | 0.0026 | 0.0027 | 0.0030 | 0.0036 | 0.0047 | 0.0059 | 50% |
| Ga–O | 1.948 | 1 | 0.0026 | 0.0026 | 0.0030 | 0.0035 | 0.0046 | 0.0057 | 50% |
| Ga–O | 1.949 | 1 | 0.0026 | 0.0027 | 0.0030 | 0.0036 | 0.0046 | 0.0058 | 54% |
| Ga–O | 1.952 | 1 | 0.0026 | 0.0027 | 0.0030 | 0.0036 | 0.0047 | 0.0059 | 49% |
| Ga–O | 1.955 | 1 | 0.0026 | 0.0027 | 0.0031 | 0.0037 | 0.0048 | 0.0060 | 49% |
| Ga–O | 1.957 | 1 | 0.0026 | 0.0027 | 0.0030 | 0.0036 | 0.0047 | 0.0059 | 51% |
| Ga–O | 1.957 | 1 | 0.0026 | 0.0027 | 0.0030 | 0.0036 | 0.0047 | 0.0059 | 49% |
| Ga–O | 1.957 | 1 | 0.0026 | 0.0027 | 0.0030 | 0.0036 | 0.0047 | 0.0058 | 48% |
| Ga–O | 1.958 | 1 | 0.0027 | 0.0027 | 0.0031 | 0.0037 | 0.0049 | 0.0061 | 49% |
| Ga–O | 1.969 | 1 | 0.0027 | 0.0028 | 0.0031 | 0.0038 | 0.0049 | 0.0062 | 47% |
| Ga–O | 2.010 | 1 | 0.0029 | 0.0031 | 0.0036 | 0.0045 | 0.0059 | 0.0075 | 40% |
| Ga–O | 2.020 | 1 | 0.0030 | 0.0032 | 0.0038 | 0.0047 | 0.0063 | 0.0080 | 39% |
| Ga–O | 2.026 | 1 | 0.0030 | 0.0032 | 0.0038 | 0.0047 | 0.0063 | 0.0080 | 38% |
| Ga–O | 2.032 | 1 | 0.0031 | 0.0032 | 0.0038 | 0.0048 | 0.0064 | 0.0082 | 35% |
| Ga–O | 2.034 | 1 | 0.0031 | 0.0032 | 0.0039 | 0.0049 | 0.0066 | 0.0084 | 35% |
| Ga–O | 2.045 | 1 | 0.0031 | 0.0033 | 0.0040 | 0.0050 | 0.0068 | 0.0086 | 32% |
| Ga–O | 2.050 | 1 | 0.0032 | 0.0034 | 0.0042 | 0.0053 | 0.0072 | 0.0092 | 30% |
| Ga–O | 2.052 | 1 | 0.0033 | 0.0034 | 0.0042 | 0.0053 | 0.0072 | 0.0093 | 29% |
| Ga–O | 2.053 | 1 | 0.0032 | 0.0034 | 0.0041 | 0.0052 | 0.0071 | 0.0091 | 33% |
| Ga–O | 2.054 | 1 | 0.0033 | 0.0035 | 0.0043 | 0.0054 | 0.0074 | 0.0094 | 28% |
| Ga–O | 2.055 | 1 | 0.0033 | 0.0035 | 0.0043 | 0.0054 | 0.0074 | 0.0095 | 28% |
| Ga–O | 2.058 | 1 | 0.0032 | 0.0034 | 0.0042 | 0.0052 | 0.0071 | 0.0091 | 30% |
| Ga–O | 2.058 | 1 | 0.0033 | 0.0035 | 0.0043 | 0.0055 | 0.0075 | 0.0096 | 28% |
| Ga–O | 2.060 | 1 | 0.0033 | 0.0035 | 0.0044 | 0.0056 | 0.0076 | 0.0098 | 28% |
| Ga–O | 2.064 | 1 | 0.0034 | 0.0036 | 0.0045 | 0.0057 | 0.0078 | 0.0100 | 26% |
| Ga–O | 2.065 | 1 | 0.0034 | 0.0036 | 0.0045 | 0.0057 | 0.0078 | 0.0100 | 27% |
| Ga–O | 2.069 | 1 | 0.0034 | 0.0037 | 0.0046 | 0.0059 | 0.0081 | 0.0104 | 25% |
| Ga–O | 2.084 | 1 | 0.0034 | 0.0036 | 0.0045 | 0.0058 | 0.0079 | 0.0102 | 26% |

Where a shell is narrow, a measurement sees its thermal σ² and the static variance of its lengths added together. By kind, and split at any gap of over 0.2 Å, these are:

| Pair | Contacts in the primitive cell | Mean length (Å) | Static variance (Å²) | Thermal σ² at 20 K (Å²) | At 300 K | Range of lengths (Å) | Range of σ² at 300 K |
| --- | --- | --- | --- | --- | --- | --- | --- |
| B–O | 36 | 1.381 | 0.0002 | 0.0022 | 0.0022 | 1.357 to 1.405 | 0.0021 to 0.0024 |
| Mg–O | 54 | 2.081 | 0.0052 | 0.0041 | 0.0060 | 1.970 to 2.207 | 0.0040 to 0.0089 |
| Ga–O | 36 | 1.998 | 0.0028 | 0.0029 | 0.0044 | 1.925 to 2.084 | 0.0032 to 0.0059 |

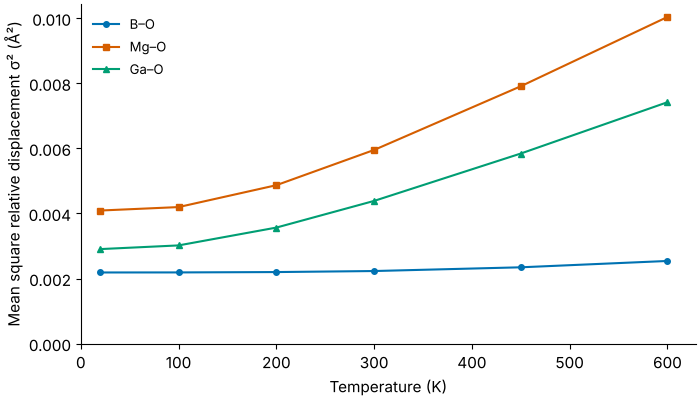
The mean σ² of each kind of near contact in F2. A stiff bond has a small value that rises slowly.

### Pair distribution

Every pair within 13.5 Å adds a Gaussian of variance σ² at its distance. With ρᵢⱼ(r) the pairs of two elements per Å and per atom, each counted from both of its atoms, ρ the atoms per Å³ and w an element's weight, G(r) = Σ wᵢ·wⱼ·ρᵢⱼ(r)/(⟨w⟩²·r) − 4πr·ρ. Here ρ = 1/8.734. For X-rays w is taken as the atomic number, and for neutrons it is the natural element's scattering length in pymatgen's table. At 300 K, in 1/Å²:

| r (Å) | X-rays | neutrons |
| --- | --- | --- |
| 1.20 | −1.72 | −1.72 |
| 1.30 | −1.14 | −0.14 |
| 1.40 | 0.31 | 3.52 |
| 1.50 | −2.02 | −1.83 |
| 1.60 | −2.30 | −2.30 |
| 1.70 | −2.44 | −2.45 |
| 1.80 | −2.30 | −2.42 |
| 1.90 | 2.00 | 0.11 |
| 2.00 | 5.78 | 2.96 |
| 2.10 | 2.36 | 1.01 |
| 2.20 | −1.33 | −1.53 |
| 2.30 | −2.33 | −1.95 |
| 2.40 | −1.35 | −0.04 |
| 2.50 | −3.17 | −2.87 |
| 2.60 | −2.86 | −2.30 |
| 2.70 | −1.28 | −0.14 |
| 2.80 | 1.66 | 4.20 |
| 2.90 | 4.37 | 7.08 |
| 3.00 | 2.60 | 4.19 |
| 3.10 | 0.41 | 1.34 |
| 3.20 | −0.49 | −0.35 |
| 3.30 | −0.97 | −1.16 |
| 3.40 | 0.63 | −1.62 |
| 3.50 | 4.67 | −0.52 |
| 3.60 | 1.57 | −0.95 |
| 3.70 | −1.85 | −1.79 |
| 3.80 | −2.45 | −1.50 |
| 3.90 | −1.99 | −1.11 |
| 4.00 | −0.94 | −0.32 |
| 4.10 | 1.45 | 1.42 |
| 4.20 | −0.44 | −0.16 |
| 4.30 | −1.91 | −2.07 |
| 4.40 | −2.15 | −2.63 |
| 4.50 | −1.08 | −1.12 |
| 4.60 | 4.12 | 3.38 |
| 4.70 | 5.31 | 4.69 |
| 4.80 | 0.71 | 1.68 |
| 4.90 | −1.49 | 0.06 |
| 5.00 | −3.09 | −1.36 |
| 5.10 | −4.16 | −3.19 |
| 5.20 | −3.41 | −3.70 |
| 5.30 | −1.31 | −1.85 |
| 5.40 | 1.54 | 1.20 |
| 5.50 | 3.56 | 3.09 |
| 5.60 | 3.36 | 3.00 |
| 5.70 | 3.28 | 2.46 |
| 5.80 | 5.69 | 2.66 |
| 5.90 | 4.18 | 1.83 |
| 6.00 | −1.70 | −1.13 |
| 6.10 | −4.61 | −2.78 |
| 6.20 | −4.52 | −2.92 |
| 6.30 | −2.84 | −2.08 |
| 6.40 | −0.67 | −0.87 |
| 6.50 | −0.77 | −0.64 |
| 6.60 | −1.74 | −0.78 |
| 6.70 | −1.39 | −0.39 |
| 6.80 | −0.80 | 0.26 |
| 6.90 | 0.74 | 1.31 |
| 7.00 | 1.45 | 1.27 |
| 7.10 | 1.04 | 1.20 |
| 7.20 | 0.48 | 2.07 |
| 7.30 | −0.73 | 1.24 |
| 7.40 | 2.06 | 1.17 |
| 7.50 | 3.79 | 1.14 |
| 7.60 | −0.48 | −1.92 |
| 7.70 | −2.50 | −3.56 |
| 7.80 | −3.09 | −3.47 |
| 7.90 | −2.23 | −2.08 |
| 8.00 | 0.85 | −0.24 |

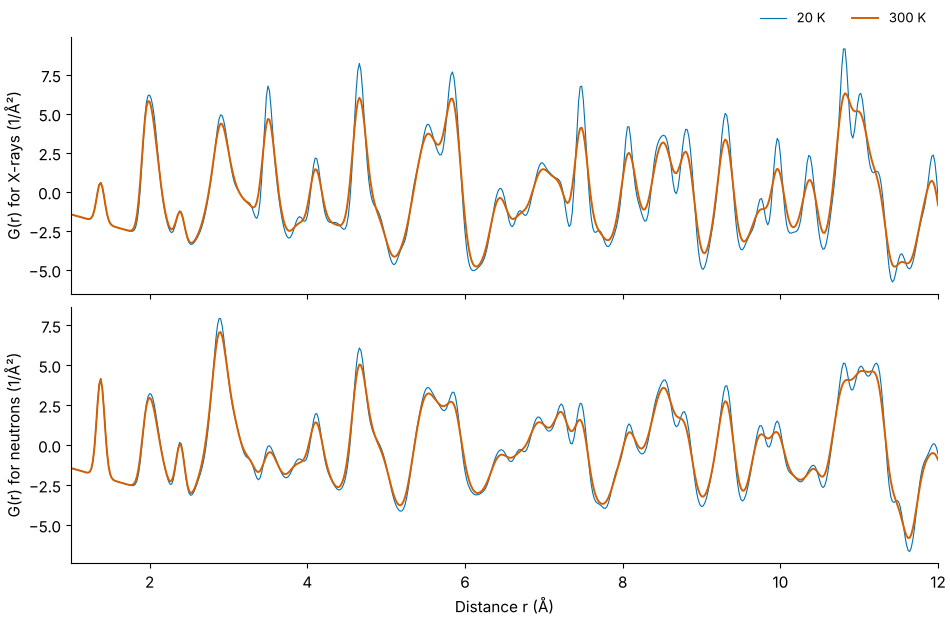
The reduced pair distribution function of F2 at 20 and 300 K, weighted for X-rays and for neutrons. The peaks' widths come from harmonic vibration alone, with no instrument's blur.

### Kinetic energies and isotopes

An atom's kinetic energy K is half of its share of every mode's energy, and its mean force constant is its mass times its mean square angular frequency. K exceeds the classical 3kT/2 by an amount that, when hot, goes as the force constant over the mass, so among one element's sites the stiffest draws the heavy isotopes most. Modes too soft to count elsewhere are given their classical energy here. For a nominal isotope one unit heavier than the element's mean mass m, whether or not it has one, ln β = (K/kT − 3/2)/(m + 1), to first order in the mass. For the first site below at 300 K that is (90.725/25.852 − 1.5)/(10.81 + 1) = 170.15×10⁻³. Between two phases at equilibrium the difference of their 1000 ln β is the vibrational part of the fractionation, per thousand. In the heaviest elements the nucleus's size matters more.

| Element | Atoms | Nearest neighbour (Å) | K at 20 K (meV) | K at 300 K | K at 600 K | Force constant (N/m) | 1000 ln β at 300 K | At 600 K |
| --- | --- | --- | --- | --- | --- | --- | --- | --- |
| B | 1 | 1.358 | 85.612 | 90.725 | 110.745 | 644 | 170.15 | 54.35 |
| B | 1 | 1.363 | 85.928 | 91.036 | 110.989 | 650 | 171.16 | 54.75 |
| B | 1 | 1.366 | 84.475 | 89.580 | 109.746 | 621 | 166.39 | 52.72 |
| B | 1 | 1.371 | 85.433 | 90.508 | 110.468 | 637 | 169.43 | 53.90 |
| B | 1 | 1.357 | 85.567 | 90.690 | 110.739 | 645 | 170.03 | 54.34 |
| B | 1 | 1.361 | 86.580 | 91.649 | 111.473 | 661 | 173.17 | 55.54 |
| B | 1 | 1.364 | 84.482 | 89.586 | 109.752 | 621 | 166.41 | 52.73 |
| B | 1 | 1.370 | 85.424 | 90.498 | 110.462 | 637 | 169.40 | 53.89 |
| B | 1 | 1.361 | 84.920 | 90.074 | 110.237 | 633 | 168.01 | 53.52 |
| B | 1 | 1.365 | 85.805 | 90.901 | 110.858 | 647 | 170.72 | 54.54 |
| B | 1 | 1.367 | 84.505 | 89.609 | 109.766 | 621 | 166.49 | 52.75 |
| B | 1 | 1.371 | 85.424 | 90.497 | 110.459 | 637 | 169.40 | 53.88 |
| O | 1 | 1.368 | 51.621 | 62.322 | 91.350 | 377 | 53.57 | 15.69 |
| O | 1 | 1.393 | 50.290 | 60.929 | 90.331 | 346 | 50.41 | 14.53 |
| O | 1 | 1.358 | 51.418 | 62.288 | 91.407 | 381 | 53.50 | 15.76 |
| O | 1 | 1.372 | 50.786 | 61.624 | 90.902 | 364 | 51.99 | 15.18 |
| O | 1 | 1.363 | 52.138 | 62.837 | 91.711 | 388 | 54.75 | 16.11 |
| O | 1 | 1.398 | 50.056 | 60.790 | 90.235 | 343 | 50.09 | 14.43 |
| O | 1 | 1.389 | 50.614 | 61.316 | 90.621 | 355 | 51.29 | 14.87 |
| O | 1 | 1.371 | 50.968 | 61.767 | 90.991 | 367 | 52.31 | 15.29 |
| O | 1 | 1.399 | 51.301 | 61.738 | 90.820 | 359 | 52.25 | 15.09 |
| O | 1 | 1.396 | 50.025 | 60.801 | 90.252 | 344 | 50.11 | 14.45 |
| O | 1 | 1.386 | 51.252 | 61.850 | 90.966 | 365 | 52.50 | 15.26 |
| O | 1 | 1.375 | 50.610 | 61.569 | 90.863 | 363 | 51.86 | 15.14 |
| O | 1 | 1.395 | 51.367 | 61.872 | 90.937 | 363 | 52.55 | 15.22 |
| O | 1 | 1.366 | 50.706 | 61.630 | 90.937 | 366 | 52.00 | 15.22 |
| O | 1 | 1.386 | 51.958 | 62.291 | 91.218 | 371 | 53.50 | 15.54 |
| O | 1 | 1.374 | 50.766 | 61.691 | 90.946 | 366 | 52.14 | 15.23 |
| O | 1 | 1.364 | 51.588 | 62.401 | 91.442 | 381 | 53.76 | 15.80 |
| O | 1 | 1.364 | 50.901 | 61.702 | 90.983 | 368 | 52.16 | 15.28 |
| O | 1 | 1.357 | 52.054 | 62.709 | 91.657 | 387 | 54.46 | 16.04 |
| O | 1 | 1.371 | 50.971 | 61.771 | 90.998 | 367 | 52.32 | 15.29 |
| O | 1 | 1.361 | 52.096 | 62.897 | 91.785 | 391 | 54.88 | 16.19 |
| O | 1 | 1.367 | 50.672 | 61.583 | 90.901 | 365 | 51.89 | 15.18 |
| O | 1 | 1.390 | 51.355 | 61.754 | 90.863 | 361 | 52.28 | 15.14 |
| O | 1 | 1.370 | 51.041 | 61.843 | 91.046 | 369 | 52.48 | 15.35 |
| O | 1 | 1.365 | 51.476 | 62.383 | 91.437 | 381 | 53.71 | 15.79 |
| O | 1 | 1.400 | 49.900 | 60.660 | 90.148 | 340 | 49.79 | 14.33 |
| O | 1 | 1.393 | 50.659 | 61.231 | 90.527 | 351 | 51.09 | 14.76 |
| O | 1 | 1.401 | 50.312 | 60.961 | 90.328 | 345 | 50.48 | 14.53 |
| O | 1 | 1.399 | 50.481 | 61.213 | 90.520 | 351 | 51.05 | 14.75 |
| O | 1 | 1.398 | 50.024 | 60.773 | 90.224 | 343 | 50.05 | 14.41 |
| O | 1 | 1.389 | 51.274 | 61.777 | 90.890 | 362 | 52.33 | 15.17 |
| O | 1 | 1.405 | 49.916 | 60.725 | 90.178 | 341 | 49.94 | 14.36 |
| O | 1 | 1.369 | 50.918 | 61.847 | 91.068 | 370 | 52.49 | 15.37 |
| O | 1 | 1.395 | 50.221 | 60.849 | 90.272 | 344 | 50.22 | 14.47 |
| O | 1 | 1.361 | 51.572 | 62.296 | 91.370 | 379 | 53.52 | 15.72 |
| O | 1 | 1.402 | 50.162 | 60.831 | 90.244 | 343 | 50.18 | 14.44 |
| Mg | 1 | 2.003 | 32.920 | 48.550 | 82.726 | 204 | 14.94 | 3.95 |
| Mg | 1 | 2.019 | 31.297 | 47.527 | 82.159 | 181 | 13.37 | 3.52 |
| Mg | 1 | 1.970 | 32.499 | 48.534 | 82.738 | 204 | 14.91 | 3.96 |
| Mg | 1 | 2.004 | 32.615 | 48.383 | 82.635 | 200 | 14.68 | 3.88 |
| Mg | 1 | 2.022 | 31.210 | 47.461 | 82.122 | 180 | 13.27 | 3.49 |
| Mg | 1 | 1.986 | 32.828 | 48.614 | 82.773 | 206 | 15.04 | 3.99 |
| Mg | 1 | 2.015 | 31.642 | 47.702 | 82.254 | 185 | 13.64 | 3.59 |
| Mg | 1 | 1.987 | 32.459 | 48.354 | 82.624 | 200 | 14.64 | 3.87 |
| Mg | 1 | 1.971 | 32.753 | 48.651 | 82.801 | 207 | 15.09 | 4.01 |
| Ga | 1 | 1.941 | 21.281 | 43.310 | 79.928 | 267 | 2.48 | 0.65 |
| Ga | 1 | 1.925 | 21.393 | 43.378 | 79.965 | 272 | 2.52 | 0.66 |
| Ga | 1 | 1.934 | 21.398 | 43.392 | 79.973 | 273 | 2.52 | 0.66 |
| Ga | 1 | 1.942 | 21.090 | 43.236 | 79.889 | 263 | 2.44 | 0.64 |
| Ga | 1 | 1.937 | 21.358 | 43.358 | 79.955 | 271 | 2.50 | 0.66 |
| Ga | 1 | 1.929 | 21.395 | 43.383 | 79.968 | 272 | 2.52 | 0.66 |

## Limits

The motion is harmonic, so the peaks are symmetric. These values have no error bar of their own. No separate long-range electric term is added to the phonons, so the splitting of longitudinal from transverse optical modes is missing at Γ and rough near it. Neutrons are strongly absorbed by natural B, and that absorption is left out.
